# Inelastic neutron scattering: Mn5Co3F26, polymorph S91

The nominal charges in Mn5Co3F26 are Mn +4, Co +2 and F -1.

The phonons here are calculated in the learned interatomic potential that was used for the structure search.

A neutron that creates a phonon loses that phonon's energy, so the scattering at each momentum transfer Q maps the spectrum. For one mode of angular frequency ω and eigenvector e, the strength is |Σ b·exp(−Q·U·Q/2)·(Q·e)/√m|²·(n + 1)·ħ/(2ω). Σ runs over the primitive cell's N atoms, b is the natural element's coherent scattering length in pymatgen's table, U the atom's mean square displacement, m its mass and n the mode's occupation. The dynamical matrix is taken at Q with the atoms' positions in its phases, so e already holds the phase factor through which the atoms interfere. S(Q, E) is the sum of the strengths in an energy bin, averaged over the directions of Q, and divided by N and by the bin's width. Modes under 0.1 THz are left out.

## Polymorph S91

The phonons are the learned potential's, from a supercell of 408 atoms. In each of 40 shells of Q, 0.25 1/Å thick, 100 vectors were drawn at random. The table gives S(Q, E) in thousandths of fm² per meV and atom, averaged over ranges of Q in 1/Å. Empty rows are skipped. Below the optical modes the scattering comes from few of the vectors, and is the least sure. Warming fills the low modes, but its thermal factor also weakens every one-phonon line, so the warm spectrum can lie under the cold one at high energies.

| Energy (meV) | 20 K, Q 0 to 2 | 20 K, Q 2 to 4 | 20 K, Q 4 to 6 | 20 K, Q 6 to 8 | 20 K, Q 8 to 10 | 300 K, Q 2 to 10 |
| --- | --- | --- | --- | --- | --- | --- |
| 0.0 to 2.5 | 0.1 | 3.6 | 9.3 | 17.7 | 24.3 | 85.5 |
| 2.5 to 5.0 | 0.3 | 9.8 | 26.7 | 48.5 | 72.3 | 147.2 |
| 5.0 to 7.6 | 0.6 | 19.5 | 45.6 | 78.5 | 117.7 | 166.5 |
| 7.6 to 10.1 | 0.8 | 30.8 | 63.2 | 108.8 | 156.2 | 182.8 |
| 10.1 to 12.6 | 1.1 | 38.9 | 90.3 | 150.2 | 208.1 | 206.0 |
| 12.6 to 15.1 | 1.1 | 34.8 | 82.4 | 136.2 | 194.7 | 160.3 |
| 15.1 to 17.6 | 1.4 | 35.8 | 78.9 | 135.2 | 186.6 | 139.7 |
| 17.6 to 20.1 | 1.3 | 27.3 | 60.7 | 104.6 | 150.8 | 99.6 |
| 20.1 to 22.7 | 1.0 | 16.0 | 36.8 | 61.5 | 85.7 | 53.5 |
| 22.7 to 25.2 | 1.4 | 16.1 | 38.4 | 63.4 | 94.2 | 52.3 |
| 25.2 to 27.7 | 1.4 | 15.9 | 39.3 | 72.0 | 98.1 | 52.1 |
| 27.7 to 30.2 | 1.8 | 16.6 | 42.2 | 75.4 | 108.0 | 53.1 |
| 30.2 to 32.7 | 2.1 | 14.9 | 38.0 | 68.3 | 97.2 | 45.7 |
| 32.7 to 35.3 | 2.8 | 15.6 | 41.4 | 70.6 | 105.2 | 46.8 |
| 35.3 to 37.8 | 2.5 | 10.5 | 27.6 | 48.1 | 72.0 | 30.4 |
| 37.8 to 40.3 | 4.1 | 14.7 | 39.2 | 72.5 | 109.5 | 45.2 |
| 40.3 to 42.8 | 2.9 | 9.6 | 27.2 | 50.6 | 74.0 | 30.2 |
| 42.8 to 45.3 | 2.9 | 8.9 | 23.8 | 45.2 | 64.5 | 27.4 |
| 45.3 to 47.8 | 2.5 | 7.8 | 22.5 | 38.2 | 60.7 | 24.8 |
| 47.8 to 50.4 | 1.2 | 3.6 | 10.3 | 17.6 | 28.4 | 11.5 |
| 50.4 to 52.9 | 0.4 | 1.3 | 3.6 | 7.4 | 10.9 | 4.4 |
| 60.4 to 63.0 | 0.1 | 2.2 | 6.1 | 10.3 | 15.6 | 6.5 |
| 63.0 to 65.5 | 0.2 | 3.7 | 10.1 | 18.2 | 27.4 | 11.0 |
| 65.5 to 68.0 | 0.3 | 5.1 | 12.8 | 22.7 | 31.2 | 13.3 |
| 68.0 to 70.5 | 0.3 | 2.8 | 7.4 | 12.8 | 17.8 | 7.5 |
| 70.5 to 73.0 | 0.3 | 2.9 | 7.6 | 13.1 | 19.4 | 7.9 |
| 73.0 to 75.5 | 0.6 | 4.0 | 10.0 | 18.3 | 28.9 | 11.1 |
| 75.5 to 78.1 | 1.2 | 4.5 | 12.5 | 23.8 | 35.7 | 13.8 |
| 78.1 to 80.6 | 0.6 | 2.5 | 6.4 | 12.9 | 18.1 | 7.1 |
| 80.6 to 83.1 | 0.3 | 1.5 | 4.0 | 7.2 | 10.3 | 4.1 |
| 83.1 to 85.6 | 0.2 | 0.8 | 2.5 | 4.5 | 4.9 | 2.3 |
| 85.6 to 88.1 | 0.0 | 0.1 | 0.2 | 0.6 | 0.5 | 0.3 |
| 90.7 to 93.2 | 0.3 | 1.8 | 5.6 | 10.3 | 14.4 | 5.0 |
| 93.2 to 95.7 | 0.3 | 1.2 | 3.7 | 6.6 | 9.6 | 3.2 |
| 95.7 to 98.2 | 0.1 | 0.4 | 1.3 | 2.0 | 3.0 | 1.1 |

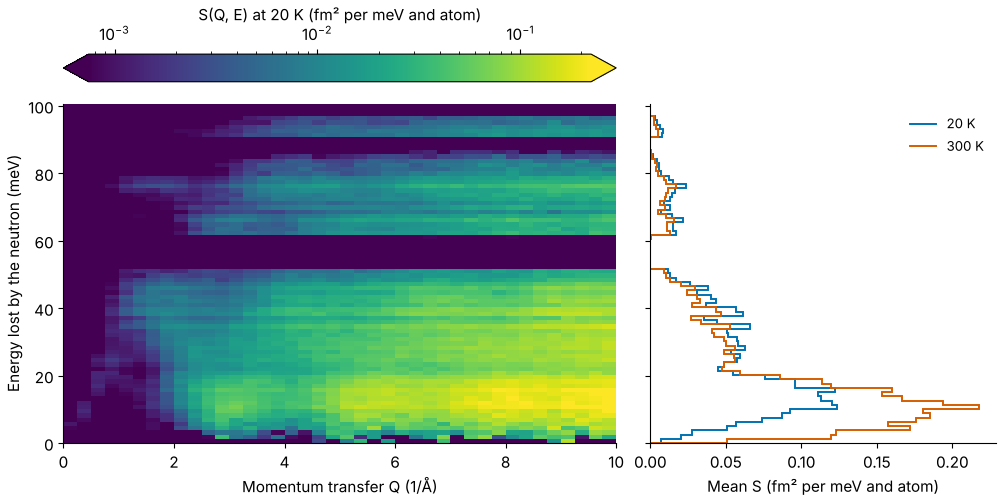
The coherent one-phonon scattering by a powder of S91 at 20 K (left, on a logarithmic scale), and its mean over Q from 2 to 10 1/Å at two temperatures (right). The speckle comes from sampling 100 vectors in each shell of Q.

These are the peaks of the mean spectrum at 20 K. A peak is a bin, 1.26 meV wide, that stands over three combined standard errors above the dip between it and any higher one. The search starts after the first bin that lies wholly above 0.1 THz, and at most the ten highest are listed.

| Energy (meV) | THz | S (fm² per meV and atom) | Standard error of S over ten batches of directions |
| --- | --- | --- | --- |
| 10.7 | 2.59 | 0.1235 | ±0.0028 |
| 15.7 | 3.81 | 0.1223 | ±0.0022 |
| 25.8 | 6.24 | 0.0592 | ±0.0009 |
| 28.3 | 6.85 | 0.0627 | ±0.0011 |
| 34.6 | 8.37 | 0.0659 | ±0.0013 |
| 38.4 | 9.29 | 0.0611 | ±0.0008 |
| 42.2 | 10.20 | 0.0436 | ±0.0006 |
| 46.0 | 11.11 | 0.0381 | ±0.0005 |
| 66.1 | 15.98 | 0.0214 | ±0.0004 |
| 76.2 | 18.42 | 0.0234 | ±0.0004 |

## Limits

As a test, six supercells were drawn from the harmonic phonons' own distribution of displacements, with zero-point motion. This is the rms force that the harmonic constants miss in them, as a share of the whole, at the first of 100, 300 and 600 K where it passes 40%. A large share need not shift an element's mean frequency much.

| T (K) | All atoms of S91 | F | Mn | Co |
| --- | --- | --- | --- | --- |
| 600 | 33% | 34% | 30% | 41% |

The bars cover the sampling alone. Incoherent scattering, absorption, scattering by several phonons and the modes' widths are left out, as is which Q and E an instrument can reach. For Co in S91 41% of the rms force isn't harmonic at 600 K, so that element's motion is rough from there. No separate long-range electric term is added to the phonons, so the splitting of longitudinal from transverse optical modes is missing at Γ and rough near it. The potential has no spins, and magnetic scattering is left out.
